# The vibrations of EuAs3W3O18

The nominal charges in EuAs3W3O18 are Eu +3, As +5, W +6 and O -2. These are the harmonic vibrations of its low states, in a learned interatomic potential.

## S1, at 0.0 meV/atom

Harmonic phonons, in a supercell of 150 atoms: the mean frequency is 12.62 THz and the highest 31.82 THz.
This small supercell only interpolates most wave vectors, so imaginary modes in it are weak evidence of instability. They came out at q = (0, 0.5, 0), 2.19i THz (its cell is too large to follow); q = (0, 0.5, 0.5), 2.09i THz (its cell is too large to follow).
On the mesh, 0.5% of the modes came out below 0.3i THz. Imaginary modes count as real in what follows.
The zero-point energy is 78.4 meV/atom. The vibrational free energy is 49.8 meV/atom at 300 K and -153.4 at 900 K, with entropies of 2.34 and 5.14 k per atom.

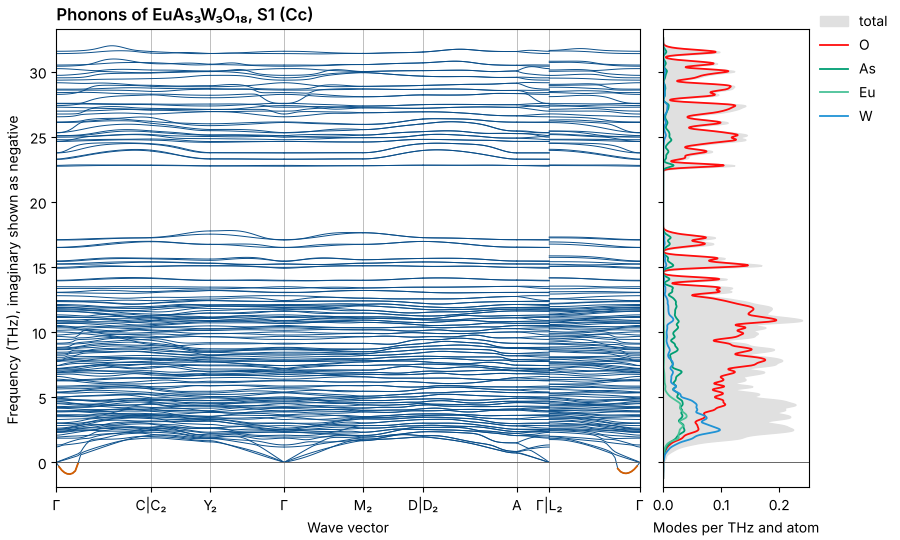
The phonon dispersion of S1, the lowest state, and its density of states by element, from finite displacements in a supercell of 1600 atoms in the learned potential, with no splitting of longitudinal and transverse optical modes at Γ. A branch dips to 0.91i THz, but only where it is interpolated: at the wave vectors that the supercell holds, none is imaginary. The search's smaller supercell had given 2.19i THz at q = (0, 0.5, 0), which this one doesn't bear out. The top tenth of the frequency range, which ends near 32.0 THz, is 93% O by kinetic energy, and the lowest 15% of the modes are 39% W, 29% O, 16% As and 16% Eu.

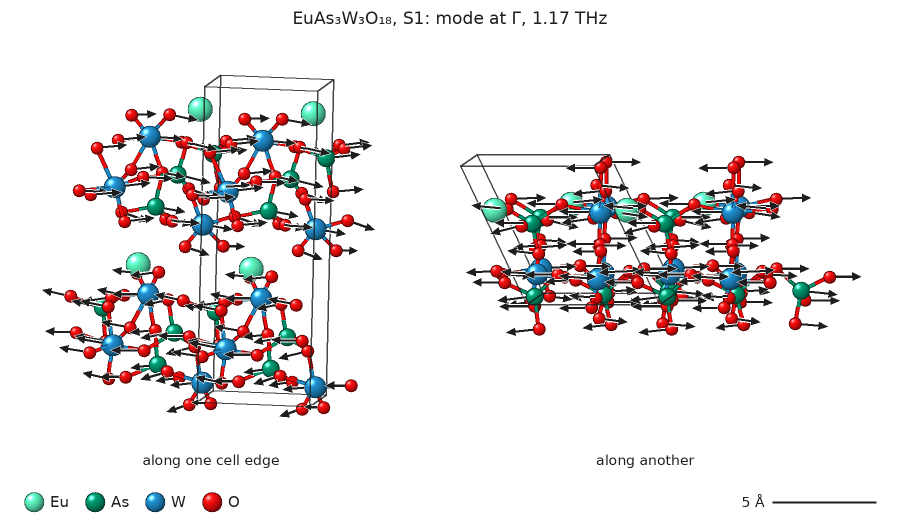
The lowest optical mode at Γ, in S1: 1.17 THz (39 cm⁻¹). By kinetic energy it is 54% W, 24% O and 22% As. The arrows give the atoms' displacements, much enlarged and seen along two edges of the cell. Those under 15% of the largest are left out.

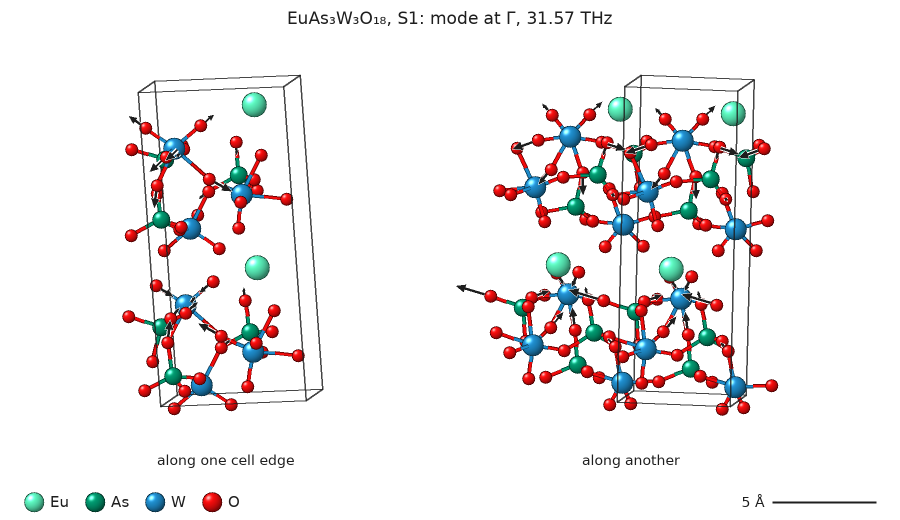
The highest mode at Γ, in S1: 31.57 THz (1053 cm⁻¹). By kinetic energy it is 93% O. The arrows give the atoms' displacements, much enlarged and seen along two edges of the cell. Those under 15% of the largest are left out.

## S2, at +2.1 meV/atom

Harmonic phonons, in a supercell of 150 atoms: the mean frequency is 12.63 THz and the highest 31.79 THz.
This small supercell only interpolates most wave vectors, so imaginary modes in it are weak evidence of instability. They came out at q = (0, 0.5, 0), 1.93i THz (its cell is too large to follow); q = (0, 0.5, 0.5), 1.87i THz (its cell is too large to follow).
On the mesh, 0.4% of the modes came out below 0.3i THz. Imaginary modes count as real in what follows.
The zero-point energy is 78.4 meV/atom. The vibrational free energy is 50.0 meV/atom at 300 K and -152.7 at 900 K, with entropies of 2.33 and 5.13 k per atom.

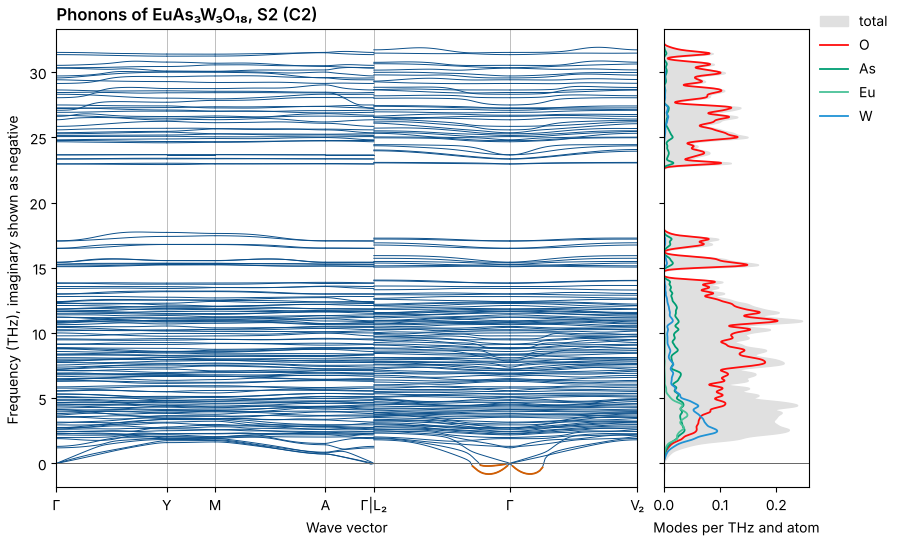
The phonon dispersion of S2, at +2.1 meV/atom, and its density of states by element, from finite displacements in a supercell of 1600 atoms in the learned potential, with no splitting of longitudinal and transverse optical modes at Γ. A branch dips to 0.82i THz, but only where it is interpolated: at the wave vectors that the supercell holds, none is imaginary. The search's smaller supercell had given 1.93i THz at q = (0, 0.5, 0), which this one doesn't bear out. The top tenth of the frequency range, which ends near 32.0 THz, is 93% O by kinetic energy, and the lowest 15% of the modes are 39% W, 29% O, 16% As and 16% Eu.

## S3, at +11.3 meV/atom

Harmonic phonons, in a supercell of 75 atoms: the mean frequency is 12.57 THz and the highest 31.52 THz.
This small supercell only interpolates most wave vectors, so imaginary modes in it are weak evidence of instability. They came out at q = (0, 0.5, 0), 2.10i THz; q = (0, 0.5, 0.5), 2.08i THz; q = (0, 0, 0.5), 1.59i THz.
On the mesh, 0.7% of the modes came out below 0.3i THz. Imaginary modes count as real in what follows.
The zero-point energy is 78.1 meV/atom. The vibrational free energy is 48.9 meV/atom at 300 K and -155.9 at 900 K, with entropies of 2.37 and 5.18 k per atom.

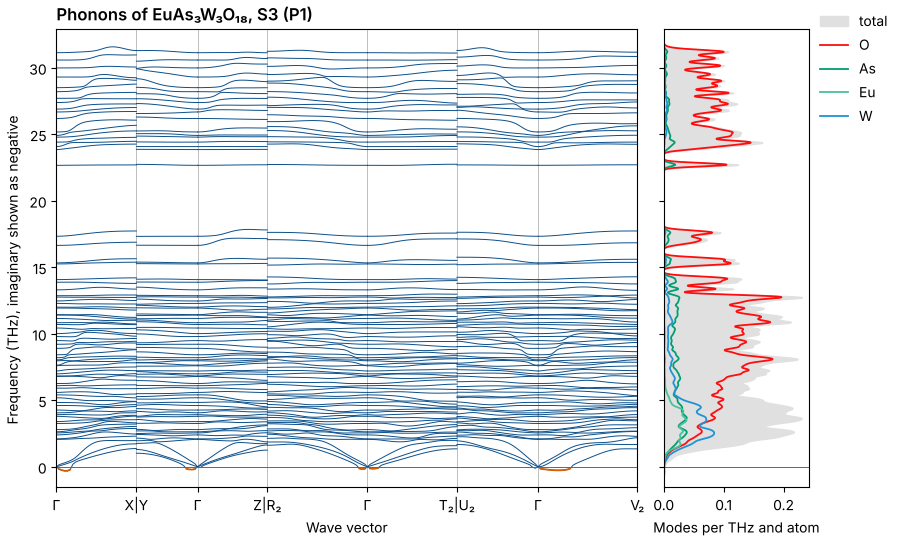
The phonon dispersion of S3, at +11.3 meV/atom, and its density of states by element, from finite displacements in a supercell of 800 atoms in the learned potential, with no splitting of longitudinal and transverse optical modes at Γ. A branch dips to 0.30i THz, but only where it is interpolated: at the wave vectors that the supercell holds, none is imaginary. The search's smaller supercell had given 2.10i THz at q = (0, 0.5, 0), which this one doesn't bear out. The top tenth of the frequency range, which ends near 31.7 THz, is 94% O by kinetic energy, and the lowest 15% of the modes are 37% W, 30% O, 16% Eu and 16% As.
